# Compression and biaxial strain: Ti2Si3Se9O, polymorph F1

The nominal charges in Ti2Si3Se9O are Ti +4, Si +4, Se -2 and O -2.

## Compression and biaxial strain of Ti2Si3Se9O, polymorph F1

The elastic constants hold for small strains. These calculations go further, to see how the crystal stiffens under pressure, which of its bonds give way, and what it would cost to hold it to a substrate. They also follow its gap.

The values are for this polymorph's structure F1-1.

### The set-up

The settings and the unstrained structure are those of the elastic constants: VASP with plane waves up to 600 eV and r²SCAN+rVV10, in a cell of 30 atoms with a 12×6×2 k-mesh. There is no spin polarisation or spin–orbit coupling. Normal stresses first have the finite basis's offset taken off, which the strained cells put at 0.179 GPa, with tension positive, times the unstrained volume over the cell's own. The unstrained cell keeps a stress of -0.015 -0.005 -0.004 0.000 -0.003 0.000 GPa, with tension positive and in the order xx, yy, zz, yz, xz, xy. All pressures, stresses and energies here are counted from the unstrained cell's. A gap is the least over the k-mesh and the two k-points at which an earlier k-mesh had its band edges, so an edge that moved elsewhere, or to another k-point that was equivalent before the strain, would be missed. The k-points are in the calculated cell's reciprocal vectors. A relaxation starts from a guess in the open learned potential PET-OMat, as far as that stays near the start, and DFT takes it to forces under 10 meV/Å, or 20 after eight points. One that doesn't get there may end by repeating its best geometry. For each point the listings have VASP's last cycle, its energy in eV and its stress, and then the largest force. The stress is in kbar, in the order xx, yy, zz, xy, yz, zx, and is positive in compression, so a tenth of the mean of the first three is a pressure in GPa. The unstrained cell's last point was:

```
DAV:  20    -0.408294727520E+03   -0.18226E-06   -0.87541E-07 11880   0.621E-03
   1 F= -.40829473E+03 E0= -.40829473E+03  d E =0.000000E+00
  in kB      -1.64062    -1.73757    -1.75691     0.00000     0.00000     0.02803
```

Its bands cross the Fermi level, so it has no gap.

### Under pressure

At each pressure the cell and the atoms relax to the least enthalpy, E + PV. The cell keeps its atoms and whatever symmetry it has, so a transition that needs a larger or less symmetric one would not show. Space groups are those found within 0.01 Å.

At a target of -0.75 GPa the points were:

```
point 1
DAV:  63    -0.408205922311E+03   -0.48431E-06   -0.25871E-06 17112   0.113E-02
   1 F= -.40820592E+03 E0= -.40820592E+03  d E =0.000000E+00
  in kB      -7.99905    -8.67546    -8.63405     0.00000    -0.00000     0.22399
  largest force 48.8 meV/Å
point 2
DAV:  29    -0.408210474762E+03    0.95643E-06   -0.19946E-07 10404   0.662E-03
   1 F= -.40821047E+03 E0= -.40821047E+03  d E =0.000000E+00
  in kB      -8.95882    -9.15655    -9.17339    -0.00000    -0.00000    -0.09376
  largest force 27.9 meV/Å
point 3
DAV:  18    -0.408203147931E+03   -0.10040E-06   -0.91596E-07 12684   0.116E-02
   1 F= -.40820315E+03 E0= -.40820315E+03  d E =0.000000E+00
  in kB      -9.13324    -9.16836    -9.32362    -0.00000    -0.00000    -0.01496
  largest force 11.1 meV/Å
point 4
DAV:  18    -0.408199755942E+03   -0.10308E-05   -0.90480E-07 13320   0.875E-03
   1 F= -.40819976E+03 E0= -.40819976E+03  d E =0.000000E+00
  in kB      -9.16508    -9.19555    -9.23257     0.00000    -0.00000     0.08379
  largest force 15.4 meV/Å
point 5
DAV:  24    -0.408202098262E+03    0.12819E-05   -0.15362E-07 10476   0.561E-03
   1 F= -.40820210E+03 E0= -.40820210E+03  d E =0.000000E+00
  in kB      -9.15231    -9.17472    -9.19960    -0.00000    -0.00000     0.07295
  largest force 9.8 meV/Å
```

The last point's cell, positions and forces are:

```
  volume of cell :      749.49
      direct lattice vectors                 reciprocal lattice vectors
    -0.000000000 -3.560534382 -0.000000000    -0.068498445 -0.280856718 -0.014011447
    -7.317233971  1.780267191  0.087011059    -0.136583534 -0.000000000  0.006738505
    -1.418447397  1.780267191-28.750674590    -0.000413356  0.000000000 -0.034761399

 POSITION                                       TOTAL-FORCE (eV/Angst)
 -----------------------------------------------------------------------------------
     -1.05812     -0.00000    -10.84817         0.001953     -0.000000     -0.002160
     -1.76486      0.00000     -8.34181        -0.002772     -0.000000     -0.001648
     -3.58352     -0.00000    -15.04243         0.001671      0.000000      0.000666
     -2.46534     -0.00000    -11.65823         0.002999      0.000000      0.000178
     -0.47258     -0.00000     -9.31191         0.009524     -0.000000     -0.001541
     -2.31485     -0.00000     -6.78075         0.000773     -0.000000     -0.002004
     -6.45584     -0.00000    -26.67148        -0.000409      0.000000      0.000529
     -4.22345     -0.00000    -23.64100         0.000483      0.000000      0.001097
     -1.09191      0.00000     -3.06544         0.000582     -0.000000     -0.000149
     -6.65393      0.00000     -0.54975         0.000091      0.000000      0.000135
     -6.56579     -0.00000    -20.25258         0.000664      0.000000      0.001232
     -4.95302      1.78027    -17.72213        -0.000006      0.000000      0.001364
     -5.05248      1.78027    -14.72262         0.001855      0.000000     -0.000010
     -1.68966     -0.00000    -13.82231        -0.003014     -0.000000     -0.001248
     -3.80418     -1.78027    -11.10780        -0.009747      0.000000      0.000454
     -6.39202     -0.00000     -8.90796         0.000415      0.000000      0.000867
     -3.76118     -1.78027     -6.55386         0.000910      0.000000      0.001011
     -0.45834     -0.00000     -5.50922         0.000196     -0.000000     -0.001275
     -2.73623     -1.78027     -3.09333        -0.000807      0.000000      0.001344
     -6.35716     -0.00000     -2.87810        -0.000654     -0.000000     -0.000115
     -1.04512     -0.00000     -0.37071        -0.000925      0.000000      0.001145
     -4.72578     -1.78027     -0.16865         0.000562      0.000000      0.000952
     -7.84740      1.78027    -26.12591         0.001123      0.000000      0.001237
     -4.33359     -0.00000    -25.94555        -0.000074     -0.000000     -0.000016
     -6.28135     -0.00000    -22.75823        -0.002101     -0.000000     -0.000176
     -2.84008      1.78027    -23.11011        -0.000886      0.000000      0.000414
     -8.22998      1.78027    -20.27610        -0.001882      0.000000      0.001115
     -4.56697      1.78027    -20.04314         0.001025     -0.000000     -0.002836
     -6.67472     -0.00000    -17.55832        -0.000193     -0.000000     -0.000477
     -3.01151     -0.00000    -17.22695        -0.001355     -0.000000     -0.000083
 -----------------------------------------------------------------------------------
    total drift:                                0.002798      0.000099      0.004010
```

Its bands cross the Fermi level, so it has no gap.

At a target of 0.75 GPa the points were:

```
point 1
DAV:  45    -0.408240967545E+03    0.13173E-05   -0.10922E-05 23268   0.196E-02
   1 F= -.40824097E+03 E0= -.40824097E+03  d E =0.000000E+00
  in kB       5.28375     5.44368     5.53849    -0.00000    -0.00000    -0.11479
  largest force 29.6 meV/Å
point 2
DAV:  12    -0.408247945954E+03    0.11105E-05   -0.80488E-06 23100   0.333E-02
   1 F= -.40824795E+03 E0= -.40824795E+03  d E =0.000000E+00
  in kB       5.69801     5.66268     5.53592     0.00000    -0.00000    -0.00472
  largest force 19.8 meV/Å
point 3
DAV:   9    -0.408245298364E+03    0.87165E-06   -0.60555E-06 22224   0.289E-02
   1 F= -.40824530E+03 E0= -.40824530E+03  d E =0.000000E+00
  in kB       5.89833     5.75642     5.75853     0.00000     0.00000     0.00649
  largest force 8.0 meV/Å
```

The last point's cell, positions and forces are:

```
  volume of cell :      692.34
      direct lattice vectors                 reciprocal lattice vectors
     0.000000013 -3.530836883  0.000000002    -0.071299351 -0.283218974 -0.012902458
    -7.001431927  1.765418417 -0.062193119    -0.142915877 -0.000000001  0.009901155
    -1.941469903  1.765418417-28.023686677     0.000317174 -0.000000000 -0.035706072

 POSITION                                       TOTAL-FORCE (eV/Angst)
 -----------------------------------------------------------------------------------
     -0.94452     -0.00000    -10.72758         0.006089      0.000000     -0.005135
     -1.78978     -0.00000     -8.27167        -0.002357     -0.000000     -0.003794
     -3.78191     -0.00000    -14.67318        -0.000076     -0.000000     -0.000047
     -2.39892     -0.00000    -11.45891        -0.000028      0.000000      0.002941
     -7.44080      1.76542     -9.22607        -0.000983     -0.000000      0.001406
     -2.31303     -0.00000     -6.70248        -0.002777     -0.000000      0.001822
     -6.74082     -0.00000    -26.07420        -0.000162      0.000000      0.001360
     -4.53510     -0.00000    -23.08418        -0.000519     -0.000000      0.000909
     -1.06303     -0.00000     -3.04704         0.001112      0.000000      0.000833
     -6.37331     -0.00000     -0.67790        -0.002068     -0.000000      0.000441
     -6.89565     -0.00000    -19.75038         0.004082      0.000000     -0.001986
     -5.29810      1.76542    -17.24377         0.002677      0.000000     -0.001929
     -5.22742      1.76542    -14.24664        -0.000914     -0.000000      0.002257
     -1.77898     -0.00000    -13.65690         0.000279      0.000000      0.000517
     -3.70700     -1.76542    -10.83706        -0.002146     -0.000000      0.001778
     -6.06830     -0.00000     -8.81344         0.003398      0.000000      0.002274
     -3.76045     -1.76542     -6.44995         0.000364      0.000000     -0.000237
     -0.43297     -0.00000     -5.47825        -0.000342     -0.000000     -0.001080
     -2.71320     -1.76542     -3.12310        -0.002106     -0.000000     -0.000659
     -6.02621     -0.00000     -3.00023        -0.000051      0.000000      0.000792
     -1.08769     -0.00000     -0.36857        -0.002401     -0.000000      0.000575
     -4.46256     -1.76542     -0.28965         0.000522      0.000000      0.000886
     -8.12770      1.76542    -25.52447        -0.002501     -0.000000     -0.001995
     -4.61994     -0.00000    -25.37684         0.001118      0.000000     -0.000619
     -6.60290     -0.00000    -22.25028        -0.002717     -0.000000     -0.000666
     -3.15782      1.76542    -22.53828         0.000785      0.000000      0.001497
     -1.56254     -0.00000    -19.76218        -0.001629     -0.000000     -0.000123
     -4.91994      1.76542    -19.56544         0.001777      0.000000     -0.001006
     -7.02431     -0.00000    -17.05118         0.000950      0.000000     -0.000150
     -3.34852     -0.00000    -16.87780         0.000622      0.000000     -0.000861
 -----------------------------------------------------------------------------------
    total drift:                                0.010083      0.000306     -0.001743
```

Its bands cross the Fermi level, so it has no gap.

At a target of 1.50 GPa the points were:

```
point 1
DAV:  19    -0.408109575011E+03    0.12986E-05   -0.12725E-06 14604   0.132E-02
   1 F= -.40810958E+03 E0= -.40810958E+03  d E =0.000000E+00
  in kB      12.23235    12.85185    12.94661    -0.00000     0.00000    -0.21723
  largest force 59.1 meV/Å
point 2
DAV:  12    -0.408131102104E+03    0.54788E-06   -0.60876E-06 21528   0.158E-02
   1 F= -.40813110E+03 E0= -.40813110E+03  d E =0.000000E+00
  in kB      13.22205    13.05702    13.02752    -0.00000     0.00000    -0.13267
  largest force 24.1 meV/Å
point 3
DAV:   9    -0.408128387576E+03   -0.96280E-06   -0.74051E-06 24108   0.230E-02
   1 F= -.40812839E+03 E0= -.40812839E+03  d E =0.000000E+00
  in kB      13.35500    13.25808    13.10935    -0.00000     0.00000    -0.00208
  largest force 7.5 meV/Å
```

The last point's cell, positions and forces are:

```
  volume of cell :      675.61
      direct lattice vectors                 reciprocal lattice vectors
    -0.000000000 -3.517590189 -0.000000000    -0.072012500 -0.284285532 -0.012625752
    -6.925582685  1.758795095 -0.100705204    -0.144549322 -0.000000000  0.010806616
    -2.075596636  1.758795095-27.763185940     0.000524323  0.000000000 -0.036058120

 POSITION                                       TOTAL-FORCE (eV/Angst)
 -----------------------------------------------------------------------------------
     -0.91437     -0.00000    -10.67332         0.004080     -0.000000     -0.000100
     -1.80093     -0.00000     -8.23568        -0.003211      0.000000     -0.001453
     -3.85534     -0.00000    -14.52671         0.000544     -0.000000     -0.000360
     -2.38512     -0.00000    -11.37425        -0.001790      0.000000     -0.000250
     -7.35871      1.75880     -9.20320        -0.001577      0.000000     -0.000250
     -2.31316     -0.00000     -6.66346        -0.004267     -0.000000      0.000095
     -6.80804     -0.00000    -25.85588         0.002059      0.000000      0.004851
     -4.61283      0.00000    -22.88393        -0.002131      0.000000      0.004420
     -1.04430     -0.00000     -3.03376        -0.000268      0.000000      0.001178
     -6.29532      0.00000     -0.70994        -0.000550      0.000000      0.002436
     -6.98401      0.00000    -19.57501         0.001826     -0.000000     -0.000460
     -5.40074      1.75880    -17.07170         0.000639     -0.000000     -0.001105
     -5.29150      1.75880    -14.06850         0.002033      0.000000      0.001345
     -1.82224     -0.00000    -13.58012         0.002107     -0.000000     -0.002817
     -3.68164     -1.75880    -10.72915        -0.003095      0.000000      0.005095
     -5.99550     -0.00000     -8.76056         0.007338      0.000000      0.001412
     -3.76069     -1.75880     -6.39940         0.000836     -0.000000     -0.005422
     -0.42327      0.00000     -5.46073         0.001021     -0.000000     -0.002297
     -2.69682     -1.75880     -3.12388        -0.001253      0.000000     -0.000029
     -5.93618     -0.00000     -3.03073        -0.000367      0.000000      0.001744
     -1.08792     -0.00000     -0.36495        -0.002137      0.000000      0.002564
     -4.38929     -1.75880     -0.32802        -0.000694     -0.000000     -0.000596
     -8.19308      1.75880    -25.30355        -0.003724     -0.000000     -0.003733
     -4.68755     -0.00000    -25.17122         0.001310     -0.000000     -0.002351
     -6.68444     -0.00000    -22.07090        -0.001582     -0.000000     -0.001819
     -3.23859      1.75880    -22.33078         0.001134      0.000000      0.003234
     -1.72839     -0.00000    -19.56875        -0.003718     -0.000000      0.000019
     -5.01664      1.75880    -19.39206         0.004067     -0.000000     -0.001775
     -7.12920     -0.00000    -16.87829         0.000176     -0.000000     -0.001366
     -3.45527     -0.00000    -16.73411         0.001192     -0.000000     -0.002209
 -----------------------------------------------------------------------------------
    total drift:                                0.001059     -0.000071     -0.000092
```

Its bands cross the Fermi level, so it has no gap.

At a target of 3.00 GPa the points were:

```
point 1
DAV:  22    -0.407717173505E+03   -0.52710E-06   -0.35562E-06 17148   0.131E-02
   1 F= -.40771717E+03 E0= -.40771717E+03  d E =0.000000E+00
  in kB      26.64245    28.22599    27.80682     0.00000    -0.00000    -0.08243
  largest force 94.2 meV/Å
point 2
DAV:  24    -0.407785208336E+03    0.49835E-07   -0.52549E-07 11484   0.874E-03
   1 F= -.40778521E+03 E0= -.40778521E+03  d E =0.000000E+00
  in kB      27.92073    27.62109    27.95116     0.00000    -0.00000    -0.05212
  largest force 51.1 meV/Å
point 3
DAV:  13    -0.407774408642E+03    0.13749E-05   -0.48166E-06 18360   0.162E-02
   1 F= -.40777441E+03 E0= -.40777441E+03  d E =0.000000E+00
  in kB      28.29286    27.98274    28.17203     0.00000    -0.00000    -0.01660
  largest force 14.1 meV/Å
point 4
DAV:  30    -0.407772147885E+03    0.19117E-06   -0.92801E-07 11928   0.952E-03
   1 F= -.40777215E+03 E0= -.40777215E+03  d E =0.000000E+00
  in kB      28.12318    28.12839    28.00554     0.00000    -0.00000     0.02746
  largest force 4.1 meV/Å
```

The last point's cell, positions and forces are:

```
  volume of cell :      649.93
      direct lattice vectors                 reciprocal lattice vectors
     0.000000000 -3.493416984  0.000000000    -0.073074311 -0.286252687 -0.012316651
    -6.817508970  1.746708492 -0.147380054    -0.146940795  0.000000000  0.012011058
    -2.234600310  1.746708492-27.337636493     0.000792173  0.000000000 -0.036644360

 POSITION                                       TOTAL-FORCE (eV/Angst)
 -----------------------------------------------------------------------------------
     -7.67477      1.74671    -10.72240        -0.000267     -0.000000      0.002134
     -1.80261      0.00000     -8.16792        -0.000897     -0.000000      0.004037
     -3.94012      0.00000    -14.28552        -0.000400      0.000000     -0.000499
     -2.35132     -0.00000    -11.22975        -0.000922      0.000000     -0.002451
     -7.22730      1.74671     -9.14286         0.001679      0.000000     -0.002573
     -2.30558      0.00000     -6.59451        -0.000380      0.000000     -0.001719
     -6.87589      0.00000    -25.48549         0.000136      0.000000     -0.000472
     -4.69869     -0.00000    -22.54782        -0.001423     -0.000000      0.002319
     -1.02106      0.00000     -3.00220        -0.002028     -0.000000     -0.002675
     -6.19224     -0.00000     -0.73592        -0.001687     -0.000000     -0.000308
     -7.08192      0.00000    -19.28520        -0.000183      0.000000     -0.002360
     -5.51824      1.74671    -16.79201         0.000484      0.000000      0.000527
     -5.35970      1.74671    -13.77951        -0.000265     -0.000000     -0.000531
     -1.86916      0.00000    -13.44194        -0.000048     -0.000000      0.001996
     -3.63073     -1.74671    -10.55061         0.000845      0.000000     -0.000316
     -5.87776     -0.00000     -8.65768        -0.000581     -0.000000      0.000473
     -3.75425     -1.74671     -6.32107         0.000324     -0.000000      0.002045
     -7.22342      1.74671     -5.56745        -0.001314     -0.000000      0.001742
     -2.67806     -1.74671     -3.11936         0.000739      0.000000      0.000491
     -5.81328     -0.00000     -3.05442        -0.001875     -0.000000     -0.000655
     -1.09788     -0.00000     -0.35126         0.000213      0.000000     -0.000989
     -4.29169     -1.74671     -0.37668        -0.001791     -0.000000     -0.001160
     -8.26093      1.74671    -24.93361         0.001255      0.000000      0.001576
     -4.75614      0.00000    -24.82554        -0.000553     -0.000000      0.000423
     -6.77653      0.00000    -21.77470         0.001331      0.000000      0.001524
     -3.32934      1.74671    -21.98308         0.001419      0.000000     -0.003260
     -1.93834      0.00000    -19.26161         0.002279      0.000000     -0.000704
     -5.12678      1.74671    -19.10997         0.000693      0.000000     -0.000223
     -7.25126      0.00000    -16.60198         0.001183      0.000000      0.001098
     -3.58194      0.00000    -16.49466         0.002035      0.000000      0.000511
 -----------------------------------------------------------------------------------
    total drift:                               -0.000677     -0.000039      0.001134
```

Its bands cross the Fermi level, so it has no gap.

At a target of 5.00 GPa the points were:

```
point 1
DAV:  37    -0.407029725929E+03    0.51474E-07   -0.47714E-07 11610   0.984E-03
   1 F= -.40702973E+03 E0= -.40702973E+03  d E =0.000000E+00
  in kB      46.10194    49.17747    47.66437    -0.00000    -0.00000    -0.25705
  largest force 152.1 meV/Å
point 2
DAV:  37    -0.407172989854E+03    0.52867E-06   -0.29228E-07 11460   0.603E-03
   1 F= -.40717299E+03 E0= -.40717299E+03  d E =0.000000E+00
  in kB      47.97992    47.03879    47.57010     0.00000     0.00000    -0.07248
  largest force 48.2 meV/Å
point 3
DAV:  43    -0.407143488743E+03    0.14469E-05   -0.20062E-07 10980   0.553E-03
   1 F= -.40714349E+03 E0= -.40714349E+03  d E =0.000000E+00
  in kB      48.07026    47.87386    48.09768     0.00000     0.00000    -0.03235
  largest force 7.8 meV/Å
```

The last point's cell, positions and forces are:

```
  volume of cell :      624.57
      direct lattice vectors                 reciprocal lattice vectors
     0.000000013 -3.464804310  0.000000002    -0.074127606 -0.288616589 -0.012081916
    -6.715005060  1.732402130 -0.184800377    -0.149280395 -0.000000001  0.013087663
    -2.359199827  1.732402130-26.909486291     0.001025180 -0.000000000 -0.037251495

 POSITION                                       TOTAL-FORCE (eV/Angst)
 -----------------------------------------------------------------------------------
     -7.53636      1.73240    -10.64537        -0.000243     -0.000000     -0.005130
     -1.81747     -0.00000     -8.08542        -0.000705     -0.000000     -0.006981
     -4.00746     -0.00000    -14.04424        -0.001071     -0.000000      0.001253
     -2.33354     -0.00000    -11.07567         0.000175      0.000000      0.004610
     -7.11770      1.73240     -9.06071        -0.000753     -0.000000      0.003273
     -2.30700     -0.00000     -6.51065         0.000881      0.000000     -0.001118
     -6.90997     -0.00000    -25.10861        -0.000347     -0.000000      0.001910
     -4.74937     -0.00000    -22.21054        -0.002304     -0.000000      0.003201
     -0.99352     -0.00000     -2.96754         0.001067      0.000000      0.005199
     -6.08716     -0.00000     -0.75576        -0.001258     -0.000000      0.000772
     -7.13629     -0.00000    -18.99365         0.004698      0.000000     -0.000954
     -5.59185      1.73240    -16.51380        -0.003168     -0.000000     -0.007153
     -5.41203      1.73240    -13.50070         0.001423      0.000000      0.004105
     -1.91280     -0.00000    -13.28431        -0.000008     -0.000000     -0.005285
     -3.59973     -1.73240    -10.37197        -0.001337     -0.000000     -0.000755
     -5.78132     -0.00000     -8.53896         0.004365      0.000000     -0.000565
     -3.75568     -1.73240     -6.22308        -0.001024     -0.000000     -0.000004
     -7.10940      1.73240     -5.55933        -0.004765     -0.000000      0.005346
     -2.65532     -1.73240     -3.10729         0.000552      0.000000      0.001377
     -5.69319     -0.00000     -3.07260         0.002328      0.000000     -0.000242
     -1.09960     -0.00000     -0.33906        -0.004380     -0.000000      0.001983
     -4.19438     -1.73240     -0.42121         0.002358      0.000000      0.002350
     -8.29188      1.73240    -24.55211        -0.005740     -0.000000     -0.001771
     -4.79207     -0.00000    -24.47657         0.006235      0.000000     -0.003752
     -6.82949     -0.00000    -21.47507        -0.002584     -0.000000     -0.000298
     -3.38350      1.73240    -21.63922         0.005545      0.000000      0.002077
     -2.09932     -0.00000    -18.96061        -0.004075     -0.000000      0.001065
     -5.19327      1.73240    -18.82912         0.003703      0.000000     -0.000558
     -7.33041     -0.00000    -16.33312         0.000874      0.000000      0.000836
     -3.66630     -0.00000    -16.25004        -0.000443     -0.000000     -0.004791
 -----------------------------------------------------------------------------------
    total drift:                               -0.000552     -0.000067     -0.003977
```

Its bands cross the Fermi level, so it has no gap.

Together, the points are:

| pressure (GPa) | volume (Å³/atom) | energy (meV/atom) | a, b, c (Å) | space group | Si–O (Å) | Si–Se (Å) | Ti–Se (Å) |
| --- | --- | --- | --- | --- | --- | --- | --- |
| -0.755 | 24.983 | 3.09 | 14.6355, 3.5605, 29.4348 | Cm | 1.6347 | 2.2915 | 2.5765 |
| 0.000 | 23.809 | 0.00 | 14.2145, 3.5449, 28.8486 | Cm | 1.6356 | 2.2862 | 2.5701 |
| 0.757 | 23.078 | 1.65 | 14.0034, 3.5308, 28.4156 | Cm | 1.6360 | 2.2812 | 2.5646 |
| 1.506 | 22.520 | 5.54 | 13.8526, 3.5176, 28.0844 | Cm | 1.6363 | 2.2765 | 2.5596 |
| 2.997 | 21.664 | 17.42 | 13.6382, 3.4934, 27.5738 | Cm | 1.6362 | 2.2680 | 2.5505 |
| 4.998 | 20.819 | 38.37 | 13.4351, 3.4648, 27.0773 | Cm | 1.6353 | 2.2577 | 2.5388 |

By 5.00 GPa the crystal's lengths have changed by -4.37% on average, and its mean bond lengths by -0.02% for Si–O, -1.25% for Si–Se and -1.22% for Ti–Se. The columns of bonds follow the same pairs of atoms at every pressure, those that at rest are within 1.2 times an atom's nearest distance and under 1 Å longer than the sum of the covalent radii, or else under 1.1 times that sum, counting only a cation's distances to anions. No kind of bond shortens nearly as much as the cell, so the volume is lost largely by bending or from the spaces between the polyhedra.

The Birch–Murnaghan equation of third order is P = (3K/2)(x⁷ − x⁵)[1 + (3/4)(K′ − 4)(x² − 1)], with x = (V₀/V)^(1/3). With V₀ held at 23.809 Å³/atom, a fit to 6 points gives K = 20.6 ± 0.3 GPa and K′ = 9.46 ± 0.36, where the error bars are the standard errors of the fit. It returns the pressures -0.786 0.000 0.744 1.482 2.980 5.013 GPa, and misses none by more than 0.031. The same equation fitted to the energies, with V₀ free, gives V₀ = 23.822 Å³/atom, K = 20.8 GPa and K′ = 9.33. A single crystal under pressure has the same stress everywhere, so K should equal Reuss's bound from the elastic tensor, which is 21.4 GPa.

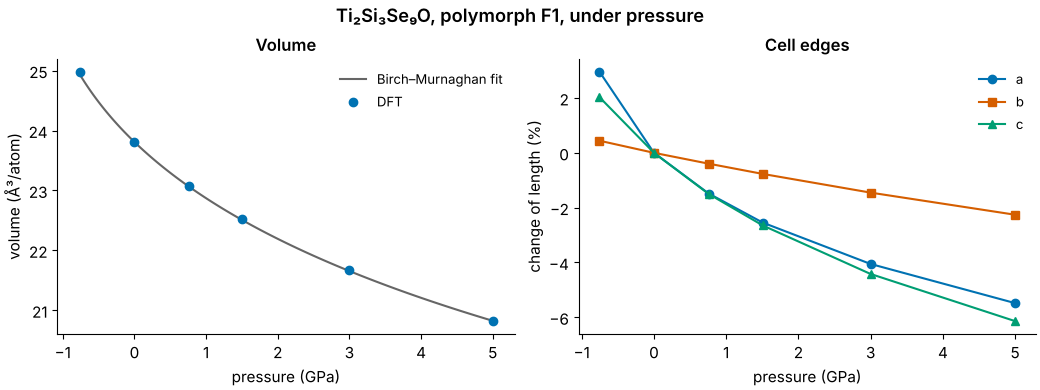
The volume of polymorph F1 against pressure (left), and the change in its cell's edges (right). That is the conventional Cm cell of these runs, whose a, b and c at rest are 14.21, 3.54 and 28.85 Å. At 5.00 GPa the volume is 12.6% smaller than at rest.

### As a strained film

The (0 0 1) planes are the lattice's most widely spaced, with the normal (0.00, 0.00, 1.00), and are the one orientation tried for a film. That plane is stretched or squeezed equally in all directions, as a substrate would hold it, with a positive misfit for a stretch, while the atoms, the thickness and the tilt of the cell's third axis relax. The cell is bulk crystal, with no surface or interface.

At a misfit of -3.0% the points were:

```
point 1
DAV:  42    -0.407912835308E+03    0.39999E-06   -0.47825E-07 12294   0.820E-03
   1 F= -.40791284E+03 E0= -.40791284E+03  d E =0.000000E+00
  in kB       5.57637    38.64608    -4.17809     0.00000     0.00000     0.20271
  largest force 174.3 meV/Å
point 2
DAV:  18    -0.407928318766E+03    0.96768E-07   -0.95864E-06 24420   0.112E-02
   1 F= -.40792832E+03 E0= -.40792832E+03  d E =0.000000E+00
  in kB       9.06037    40.60082    -1.80669     0.00000     0.00000     0.16841
  largest force 85.1 meV/Å
point 3
DAV:  18    -0.407935032053E+03    0.43348E-06   -0.46309E-06 16896   0.131E-02
   1 F= -.40793503E+03 E0= -.40793503E+03  d E =0.000000E+00
  in kB      10.12625    41.02965    -1.40028     0.00000     0.00000     0.06020
  largest force 33.7 meV/Å
point 4
DAV:  26    -0.407940039519E+03    0.81246E-06   -0.20285E-07 10404   0.506E-03
   1 F= -.40794004E+03 E0= -.40794004E+03  d E =0.000000E+00
  in kB       9.91809    40.90099    -2.01392     0.00000     0.00000     0.09902
  largest force 31.7 meV/Å
point 5
DAV:  20    -0.407942293934E+03   -0.10222E-05   -0.55486E-06 20268   0.927E-03
   1 F= -.40794229E+03 E0= -.40794229E+03  d E =0.000000E+00
  in kB      10.17013    41.03671    -2.09039    -0.00000     0.00000    -0.00513
  largest force 36.3 meV/Å
point 6
DAV:  11    -0.407942357960E+03   -0.12633E-05   -0.54776E-06 20160   0.129E-02
   1 F= -.40794236E+03 E0= -.40794236E+03  d E =0.000000E+00
  in kB      10.19124    41.97761    -4.46954    -0.00000     0.00000     0.22452
  largest force 69.8 meV/Å
point 7
DAV:  11    -0.407942455359E+03    0.14174E-06   -0.21684E-06 13932   0.193E-02
   1 F= -.40794246E+03 E0= -.40794246E+03  d E =0.000000E+00
  in kB      10.81131    41.19295    -1.47242    -0.00000     0.00000     0.05148
  largest force 19.3 meV/Å
point 8
DAV:  15    -0.407942527071E+03   -0.44115E-06   -0.24285E-06 16260   0.114E-02
   1 F= -.40794253E+03 E0= -.40794253E+03  d E =0.000000E+00
  in kB      10.57925    41.14672    -1.62950     0.00000     0.00000     0.10246
  largest force 6.5 meV/Å
```

The last point's cell, positions and forces are:

```
  volume of cell :      684.07
      direct lattice vectors                 reciprocal lattice vectors
    -0.000000000 -3.438524600 -0.000000000    -0.072582472 -0.290822407 -0.013384097
    -6.893242346  1.719262300  0.024549126    -0.145041546 -0.000000000  0.007881171
    -1.567902403  1.719262300-28.854973004    -0.000123398  0.000000000 -0.034649366

 POSITION                                       TOTAL-FORCE (eV/Angst)
 -----------------------------------------------------------------------------------
     -1.03638     -0.00000    -10.88427        -0.002470     -0.000000     -0.002637
     -1.83702     -0.00000     -8.39607        -0.001089      0.000000      0.000858
     -3.42158     -0.00000    -15.12788         0.002764      0.000000      0.002245
     -2.40729     -0.00000    -11.75658         0.003939      0.000000      0.001195
     -0.51419     -0.00000     -9.33021        -0.000537      0.000000      0.001041
     -2.33207     -0.00000     -6.81823        -0.002892     -0.000000     -0.002075
     -6.29780     -0.00000    -26.80194         0.001117      0.000000      0.000848
     -4.11072     -0.00000    -23.75853        -0.001738     -0.000000     -0.000360
     -1.07239     -0.00000     -3.12148        -0.003217      0.000000      0.005381
     -6.27803     -0.00000     -0.63190        -0.000219     -0.000000     -0.000639
     -6.34475     -0.00000    -20.34612         0.001616     -0.000000     -0.000980
     -4.74822      1.71926    -17.81275         0.005946     -0.000000     -0.000953
     -4.91352      1.71926    -14.80680         0.001311     -0.000000     -0.000209
     -1.54941      0.00000    -13.87751        -0.006532     -0.000000     -0.000039
     -3.79050     -1.71926    -11.24266         0.001268      0.000000      0.002532
     -6.00086     -0.00000     -8.91857         0.000666      0.000000      0.002505
     -3.79099     -1.71926     -6.52045         0.000080      0.000000      0.001216
     -0.45668     -0.00000     -5.57945         0.004901     -0.000000     -0.003335
     -2.75881     -1.71926     -3.17693        -0.000979     -0.000000     -0.001170
     -5.93140     -0.00000     -2.96473         0.001551     -0.000000     -0.000383
     -1.12616     -0.00000     -0.41851         0.000627     -0.000000     -0.000709
     -4.36523     -1.71926     -0.19281        -0.000149     -0.000000     -0.001111
     -7.70761      1.71926    -26.26163         0.001784     -0.000000     -0.000022
     -4.20117     -0.00000    -26.06286        -0.000925     -0.000000     -0.001762
     -6.14545     -0.00000    -22.86593         0.001306      0.000000      0.002002
     -2.70404      1.71926    -23.23646         0.000158     -0.000000     -0.002170
     -1.15963      0.00000    -20.38983        -0.001654      0.000000      0.000997
     -4.35382      1.71926    -20.14204        -0.002261      0.000000      0.000599
     -6.50371     -0.00000    -17.65335        -0.001659     -0.000000     -0.000291
     -2.80797      0.00000    -17.29646        -0.002714     -0.000000     -0.002574
 -----------------------------------------------------------------------------------
    total drift:                                0.003242     -0.000116     -0.002492
```

Its bands cross the Fermi level, so it has no gap.

At a misfit of -1.5% the points were:

```
point 1
DAV:  36    -0.408204344283E+03    0.11770E-05   -0.30298E-07 12792   0.709E-03
   1 F= -.40820434E+03 E0= -.40820434E+03  d E =0.000000E+00
  in kB       1.52752    17.77952    -3.89541     0.00000    -0.00000     0.19928
  largest force 72.7 meV/Å
point 2
DAV:  32    -0.408207543832E+03    0.14395E-06   -0.83982E-08 10368   0.360E-03
   1 F= -.40820754E+03 E0= -.40820754E+03  d E =0.000000E+00
  in kB       3.51305    18.85886    -1.55333     0.00000    -0.00000     0.04547
  largest force 21.2 meV/Å
point 3
DAV:  34    -0.408208615386E+03   -0.85499E-06   -0.59419E-07 10224   0.985E-03
   1 F= -.40820862E+03 E0= -.40820862E+03  d E =0.000000E+00
  in kB       3.73395    18.95314    -1.53864    -0.00000    -0.00000     0.06179
  largest force 11.8 meV/Å
point 4
DAV:  24    -0.408209545611E+03   -0.67134E-06   -0.49534E-07 10386   0.899E-03
   1 F= -.40820955E+03 E0= -.40820955E+03  d E =0.000000E+00
  in kB       3.76610    18.95793    -1.90471     0.00000    -0.00000     0.04201
  largest force 13.8 meV/Å
point 5
DAV:  18    -0.408209501055E+03   -0.14686E-05   -0.43819E-06 18000   0.142E-02
   1 F= -.40820950E+03 E0= -.40820950E+03  d E =0.000000E+00
  in kB       4.31317    18.35114     0.57864    -0.00000    -0.00000    -0.06423
  largest force 70.8 meV/Å
point 6
DAV:  22    -0.408209655908E+03   -0.54652E-06   -0.23398E-07 10008   0.590E-03
   1 F= -.40820966E+03 E0= -.40820966E+03  d E =0.000000E+00
  in kB       3.85035    18.92751    -1.87922    -0.00000    -0.00000     0.04777
  largest force 6.6 meV/Å
```

The last point's cell, positions and forces are:

```
  volume of cell :      697.55
      direct lattice vectors                 reciprocal lattice vectors
    -0.000000000 -3.491697600  0.000000000    -0.071418233 -0.286393644 -0.013249890
    -7.000426941  1.745848800 -0.003160784    -0.142852287  0.000000000  0.008542178
    -1.706494134  1.745848800-28.537988990     0.000015822 -0.000000000 -0.035041958

 POSITION                                       TOTAL-FORCE (eV/Angst)
 -----------------------------------------------------------------------------------
     -1.00808     -0.00000    -10.82204         0.006306      0.000000     -0.000650
     -1.81468      0.00000     -8.34346        -0.001503     -0.000000      0.000800
     -3.59202      0.00000    -14.95173        -0.003778      0.000000     -0.000631
     -2.41823      0.00000    -11.63097        -0.005406     -0.000000      0.002534
     -7.48507      1.74585     -9.26891         0.001565     -0.000000      0.001318
     -2.32831      0.00000     -6.77077         0.000435      0.000000     -0.001143
     -6.51174      0.00000    -26.52339         0.000274      0.000000     -0.000752
     -4.30846      0.00000    -23.50161         0.004856      0.000000     -0.002738
     -1.07151      0.00000     -3.09298        -0.000191      0.000000     -0.001563
     -6.37167     -0.00000     -0.64748        -0.000953      0.000000     -0.001225
     -6.60613      0.00000    -20.12036        -0.002544     -0.000000      0.002647
     -5.00287      1.74585    -17.59589        -0.001798     -0.000000      0.001569
     -5.06393      1.74585    -14.58905        -0.000641      0.000000     -0.000734
     -1.66454      0.00000    -13.79222         0.005683      0.000000     -0.003318
     -3.76679     -1.74585    -11.06777        -0.000177     -0.000000      0.000623
     -6.09250      0.00000     -8.88043         0.000995      0.000000     -0.000615
     -3.78188     -1.74585     -6.50172         0.001530     -0.000000      0.000361
     -0.45251      0.00000     -5.53555        -0.001297     -0.000000      0.000952
     -2.73894     -1.74585     -3.14713         0.001465      0.000000     -0.000488
     -6.03187     -0.00000     -2.97509        -0.000807      0.000000      0.000147
     -1.09794      0.00000     -0.39764        -0.000071     -0.000000      0.000319
     -4.45716     -1.74585     -0.22941        -0.000499     -0.000000      0.000257
     -7.90978      1.74585    -25.97663         0.000394     -0.000000      0.000258
     -4.40038      0.00000    -25.80200        -0.002037     -0.000000      0.004241
     -6.35977      0.00000    -22.62998        -0.001996      0.000000     -0.002485
     -2.91559      1.74585    -22.96858        -0.002171     -0.000000      0.000722
     -1.29312      0.00000    -20.15275         0.001652     -0.000000     -0.000754
     -4.61734      1.74585    -19.92173         0.000052      0.000000     -0.001702
     -6.74144      0.00000    -17.41955        -0.000672     -0.000000      0.001483
     -3.05462      0.00000    -17.13949         0.001333     -0.000000      0.000566
 -----------------------------------------------------------------------------------
    total drift:                               -0.002673      0.000082     -0.006819
```

Its bands cross the Fermi level, so it has no gap.

At a misfit of +1.5% the points were:

```
point 1
DAV:  31    -0.408219737663E+03    0.19156E-06   -0.11335E-06 13284   0.122E-02
   1 F= -.40821974E+03 E0= -.40821974E+03  d E =0.000000E+00
  in kB      -4.05958   -18.85286    -0.99239    -0.00000     0.00000    -0.07323
  largest force 78.3 meV/Å
point 2
DAV:  12    -0.408221793600E+03    0.34596E-06   -0.70933E-06 23820   0.208E-02
   1 F= -.40822179E+03 E0= -.40822179E+03  d E =0.000000E+00
  in kB      -5.39892   -19.49971    -1.65395    -0.00000     0.00000    -0.02677
  largest force 18.8 meV/Å
point 3
DAV:   9    -0.408222024821E+03    0.30169E-06   -0.11528E-05 26400   0.188E-02
   1 F= -.40822202E+03 E0= -.40822202E+03  d E =0.000000E+00
  in kB      -5.39604   -19.47159    -1.74318    -0.00000     0.00000     0.00578
  largest force 6.3 meV/Å
```

The last point's cell, positions and forces are:

```
  volume of cell :      729.23
      direct lattice vectors                 reciprocal lattice vectors
    -0.000000000 -3.598043800  0.000000000    -0.069273053 -0.277928801 -0.013284469
    -7.213788480  1.799021900 -0.020990617    -0.138649674  0.000000000  0.009024177
    -1.828963299  1.799021900-28.100642834     0.000103569 -0.000000000 -0.035593115

 POSITION                                       TOTAL-FORCE (eV/Angst)
 -----------------------------------------------------------------------------------
     -0.98195      0.00000    -10.74142        -0.000763     -0.000000      0.000120
     -1.75476      0.00000     -8.26458         0.000388     -0.000000      0.002251
     -3.82252      0.00000    -14.70852        -0.000115     -0.000000      0.002694
     -2.44178      0.00000    -11.45931        -0.002184     -0.000000      0.002262
     -7.64390      1.79902     -9.21219         0.001220     -0.000000      0.000831
     -2.30182      0.00000     -6.70223         0.000192     -0.000000      0.000845
     -6.78626      0.00000    -26.12582        -0.002668     -0.000000     -0.000048
     -4.55980      0.00000    -23.12779         0.000526     -0.000000      0.001225
     -1.07584      0.00000     -3.02733        -0.002398      0.000000     -0.002885
     -6.56632      0.00000     -0.62854        -0.001884      0.000000     -0.000561
     -6.95935      0.00000    -19.79071         0.000268      0.000000     -0.000273
     -5.34501      1.79902    -17.28808         0.001633     -0.000000      0.003156
     -5.26175      1.79902    -14.29979         0.002605      0.000000     -0.002684
     -1.82826     -0.00000    -13.66844        -0.003882     -0.000000      0.003211
     -3.73506     -1.79902    -10.83696         0.001137      0.000000     -0.001520
     -6.26953     -0.00000     -8.85150        -0.001526     -0.000000      0.000147
     -3.74093     -1.79902     -6.48212         0.000597      0.000000     -0.000454
     -0.43461      0.00000     -5.45490        -0.001221     -0.000000      0.000568
     -2.70241     -1.79902     -3.08294         0.000585     -0.000000      0.001043
     -6.24413      0.00000     -2.94939        -0.000923     -0.000000      0.000255
     -1.04926      0.00000     -0.34737         0.001799     -0.000000      0.000218
     -4.64735     -1.79902     -0.26594        -0.000139      0.000000     -0.000702
     -8.16602      1.79902    -25.57948         0.002195     -0.000000      0.000771
     -4.65636      0.00000    -25.42327        -0.000681      0.000000     -0.000733
     -6.63495      0.00000    -22.28627         0.000892     -0.000000      0.000395
     -3.19244      1.79902    -22.58275        -0.001301      0.000000     -0.000943
     -1.39029     -0.00000    -19.82914         0.001558     -0.000000      0.000109
     -4.97762      1.79902    -19.60676         0.000040      0.000000     -0.001420
     -7.04997      0.00000    -17.09060         0.002987      0.000000     -0.005519
     -3.39391      0.00000    -16.91767         0.001065      0.000000     -0.002358
 -----------------------------------------------------------------------------------
    total drift:                               -0.000099      0.000100      0.012018
```

Its bands cross the Fermi level, so it has no gap.

At a misfit of +3.0% the points were:

```
point 1
DAV:  53    -0.408002573491E+03    0.57407E-06   -0.12823E-06 13092   0.762E-03
   1 F= -.40800257E+03 E0= -.40800257E+03  d E =0.000000E+00
  in kB      -5.25621   -34.49654     0.14149     0.00000     0.00000    -0.17513
  largest force 126.6 meV/Å
point 2
DAV:  12    -0.408010347163E+03    0.56646E-06   -0.70804E-06 22296   0.151E-02
   1 F= -.40801035E+03 E0= -.40801035E+03  d E =0.000000E+00
  in kB      -8.02376   -35.78149    -1.61248    -0.00000     0.00000    -0.15204
  largest force 46.8 meV/Å
point 3
DAV:  12    -0.408011794172E+03    0.37173E-06   -0.37725E-06 17508   0.147E-02
   1 F= -.40801179E+03 E0= -.40801179E+03  d E =0.000000E+00
  in kB      -8.04517   -35.68043    -1.76592     0.00000     0.00000    -0.10481
  largest force 29.8 meV/Å
point 4
DAV:  11    -0.408012654848E+03    0.72844E-06   -0.17108E-06 16260   0.191E-02
   1 F= -.40801265E+03 E0= -.40801265E+03  d E =0.000000E+00
  in kB      -7.79627   -35.52355    -1.66251    -0.00000    -0.00000     0.03735
  largest force 10.1 meV/Å
point 5
DAV:  13    -0.408013078180E+03   -0.13127E-06   -0.14784E-06 15396   0.123E-02
   1 F= -.40801308E+03 E0= -.40801308E+03  d E =0.000000E+00
  in kB      -7.65290   -35.38169    -1.63697    -0.00000     0.00000     0.17723
  largest force 20.2 meV/Å
point 6
DAV:  10    -0.408013261501E+03   -0.33467E-06   -0.31115E-06 20268   0.177E-02
   1 F= -.40801326E+03 E0= -.40801326E+03  d E =0.000000E+00
  in kB      -7.77890   -35.50102    -1.66200     0.00000    -0.00000     0.08492
  largest force 7.9 meV/Å
```

The last point's cell, positions and forces are:

```
  volume of cell :      745.95
      direct lattice vectors                 reciprocal lattice vectors
    -0.000000000 -3.651216800 -0.000000000    -0.068266969 -0.273881299 -0.013367452
    -7.320002068  1.825608400 -0.021368906    -0.136638532  0.000000000  0.009094241
    -1.857980803  1.825608400-27.915662530     0.000104594  0.000000000 -0.035829145

 POSITION                                       TOTAL-FORCE (eV/Angst)
 -----------------------------------------------------------------------------------
     -0.99852      0.00000    -10.69794         0.002656     -0.000000     -0.003108
     -1.74238     -0.00000     -8.21689         0.002121      0.000000     -0.001307
     -3.90828     -0.00000    -14.61688         0.002370      0.000000     -0.001478
     -2.47293     -0.00000    -11.38625         0.002572      0.000000     -0.001992
     -7.74646      1.82561     -9.17645        -0.001893     -0.000000      0.001209
     -2.29653      0.00000     -6.65783        -0.001639      0.000000     -0.000795
     -6.88042     -0.00000    -25.95310         0.001127     -0.000000     -0.002725
     -4.64705      0.00000    -22.96770         0.002159     -0.000000     -0.003891
     -1.07646     -0.00000     -2.98306        -0.000077      0.000000      0.002217
     -6.65987      0.00000     -0.60282        -0.000321      0.000000      0.000701
     -7.09177      0.00000    -19.65263         0.002603     -0.000000     -0.000945
     -5.46723      1.82561    -17.16484         0.002016     -0.000000     -0.003530
     -5.33261      1.82561    -14.19636        -0.007370      0.000000      0.002837
     -1.89890      0.00000    -13.60604        -0.000084      0.000000      0.001567
     -3.74332     -1.82561    -10.74570        -0.001281      0.000000      0.000787
     -6.37909     -0.00000     -8.83632        -0.000652      0.000000     -0.000610
     -3.72573     -1.82561     -6.45067        -0.001617      0.000000      0.000517
     -0.43005      0.00000     -5.40938        -0.000046      0.000000      0.000540
     -2.68043     -1.82561     -3.03780        -0.002510     -0.000000     -0.000097
     -6.35186      0.00000     -2.92309        -0.000116     -0.000000      0.000764
     -1.02035      0.00000     -0.31291        -0.003560      0.000000      0.000398
     -4.74050     -1.82561     -0.27867         0.000249      0.000000      0.002187
     -8.25240      1.82561    -25.41199        -0.003213      0.000000      0.000279
     -4.74424      0.00000    -25.26364         0.001777     -0.000000      0.002088
     -6.73160      0.00000    -22.14441        -0.000848      0.000000      0.000334
     -3.28987      1.82561    -22.42458         0.000679     -0.000000      0.001244
     -1.39444     -0.00000    -19.70232        -0.000250      0.000000     -0.000986
     -5.11471      1.82561    -19.48133         0.001358     -0.000000      0.001708
     -7.15763     -0.00000    -16.96141         0.001490     -0.000000     -0.000369
     -3.51676      0.00000    -16.83088         0.002300      0.000000      0.002458
 -----------------------------------------------------------------------------------
    total drift:                                0.001901     -0.000020     -0.003157
```

The stress that the unstrained cell keeps does work on any strain, which would favour one sign. So the strain energy is the energy less V₀ σ₀:ε, where ε is the whole strain of the relaxed cell. Together, the points are:

| misfit (%) | energy (meV/atom) | strain energy (meV/atom) | from the elastic tensor (meV/atom) | mean tension in the plane (GPa) | strain along the normal (%) | space group |
| --- | --- | --- | --- | --- | --- | --- |
| -3.0 | 11.74 | 11.65 | 10.41 | -2.763 | 1.79 | Cm |
| -1.5 | 2.84 | 2.79 | 2.60 | -1.312 | 0.66 | Cm |
| 0.0 | 0.00 | 0.00 | 0.00 | 0.000 | 0.00 | Cm |
| 1.5 | 2.42 | 2.47 | 2.60 | 1.078 | -0.90 | Cm |
| 3.0 | 9.38 | 9.47 | 10.41 | 2.003 | -1.56 | Cm |

The elastic tensor gives this plane a biaxial modulus M of 77.8 GPa, an energy of M e² per volume, and a strain along the normal of -0.55 e. The strain energies depart from that as the response stops being linear.

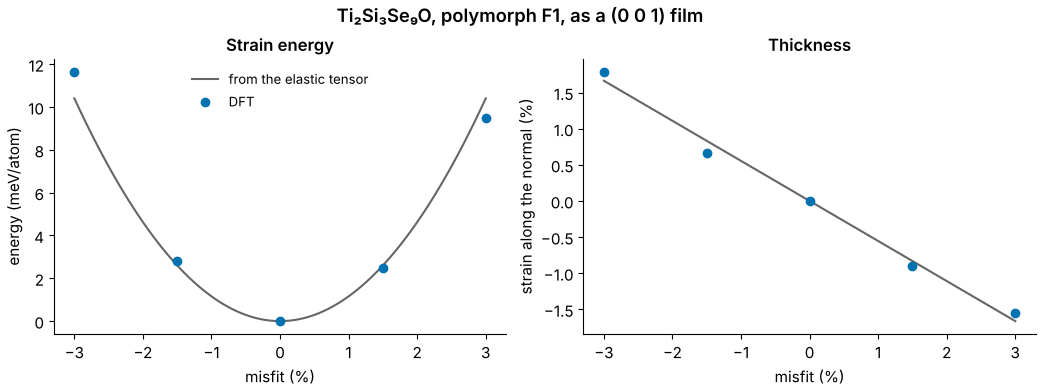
The strain energy of polymorph F1 when its (0 0 1) plane is stretched or squeezed equally in all directions (left), and its strain along the normal (right). The grey lines are what the elastic tensor predicts.

### How far to trust it

The error bars are those of the fits, and leave out the functional's error and the effect of temperature. These runs follow this polymorph alone, in its own cell and symmetry, so they would miss most transitions.
